# The electronic properties of each polymorph of AcV9Sn2

AcV9Sn2 is treated as an alloy, with no charges. A search with the open learned potential PET-OMat (pet-omat-s v1.0.0), an open potential that learned PBE found its low states, of which a few were chosen to stand for the rest. The states were relaxed in DFT (VASP 6.6.1, r²SCAN+rVV10, PAW, a cutoff of 600 eV, no spin-orbit coupling and no U), keeping their symmetry. They were picked by the potential's energies, as the lowest states of the close polymorphs and of some unlike ones, with samples of the orderings, so some low states are left out. The relaxations used a coarser k-mesh than the final energies and bands. Spins started parallel, so other magnetic orders weren't tried here. A structure is given by its space group, its conventional cell in Å and degrees, and one atom of each site, with its Wyckoff position and fractional coordinates. Wave vectors and meshes refer to the primitive cell that was calculated, which isn't always the one printed. An atom's neighbours are those within 1.2 times the distance of its nearest, with each distance scaled by the two atoms' covalent radii, and any within the sum of those radii.

The states, with their space group (at a looser tolerance than in the listed structures), their energy in meV per atom above the lowest in DFT and in the learned potential, their volume in Å³/atom, and their r²SCAN+rVV10 gap in eV:
F1-1 (one ordering of polymorph F1), P-3m1: 0.0, 0.0, 18.06, metal, spin-polarised
F1-2 (an ordering of polymorph F1), P-3m1: +2.4, +1.3, 18.02, metal, spin-polarised
S11 (an ordered state), R-3m: +47.4, +34.0, 18.31, metal, spin-polarised
F1-SQS (a special quasirandom structure of polymorph F1), P3m1: +277.7, +268.1, 18.38, metal, not fully relaxed, spin-polarised

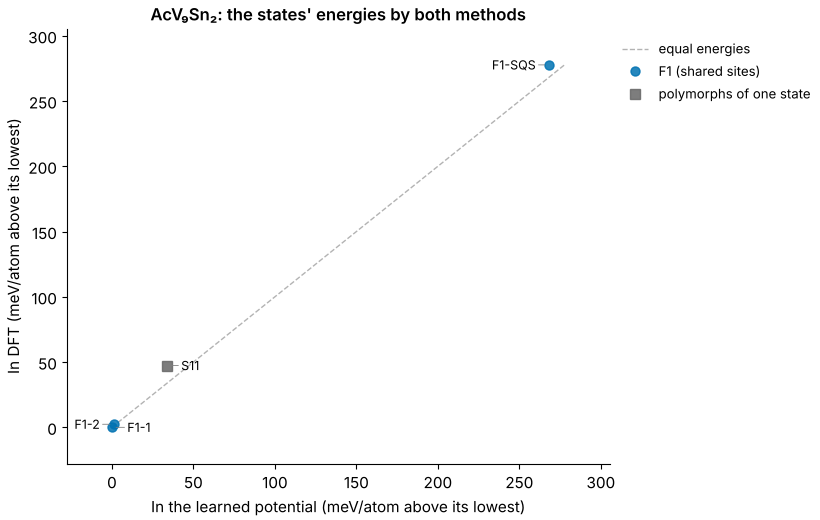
The static energies of the 4 states calculated in r²SCAN+rVV10 against the learned potential's, by polymorph. Both put F1-1 lowest. After a common shift the two differ by 5.7 meV/atom, as a root mean square.

## Each polymorph's properties

Each polymorph has its own properties, averaged over its own orderings and no others. An ordering's share is the potential's, for all the orderings that it stands for, times the Boltzmann factor of what DFT changes in the energy of its cell. Where one ordering's DFT energy is rough, its polymorph keeps the potential's shares, and DFT moves no weight. An error of 1 meV per atom in a large cell is several kT, so DFT's shares can fall on one ordering by chance, and the average under the potential's own shares follows in brackets. The spread is that over the orderings. The polymorphs' properties are for static structures, with no thermal expansion and no shift of the gap by vibrations.

Polymorph F1 at 100 K: F1-1 100%. That is 1.0 effective orderings, and the weights are the potential's.
volume: 18.06 Å³/atom, spread 0.00 (18.06)
share that is metallic: 1.00
r²SCAN+rVV10 gap: 0.000 eV
net moment: 0.225 μB/atom, spread 0.000 (0.225)
density of states at the Fermi level: 0.701 per eV and atom, spread 0.003 (0.701)

Polymorph F1 at 200 K: F1-1 94%, F1-2 5.8%. That is 1.1 effective orderings, and the weights are the potential's.
volume: 18.05 Å³/atom, spread 0.01 (18.05)
share that is metallic: 1.00
r²SCAN+rVV10 gap: 0.000 eV
net moment: 0.225 μB/atom, spread 0.001 (0.225)
density of states at the Fermi level: 0.703 per eV and atom, spread 0.010 (0.703)

Polymorph F1 at 300 K: F1-1 86%, F1-2 14%. That is 1.3 effective orderings, and the weights are the potential's.
volume: 18.05 Å³/atom, spread 0.01 (18.05)
share that is metallic: 1.00
r²SCAN+rVV10 gap: 0.000 eV
net moment: 0.226 μB/atom, spread 0.001 (0.226)
density of states at the Fermi level: 0.706 per eV and atom, spread 0.015 (0.706)

Polymorph F1 at 450 K: F1-1 78%, F1-2 22%. That is 1.5 effective orderings, and the weights are the potential's.
volume: 18.05 Å³/atom, spread 0.01 (18.05)
share that is metallic: 1.00
r²SCAN+rVV10 gap: 0.000 eV
net moment: 0.226 μB/atom, spread 0.001 (0.226)
density of states at the Fermi level: 0.710 per eV and atom, spread 0.018 (0.710)

Polymorph F1 at 600 K: F1-1 72%, F1-2 28%. That is 1.7 effective orderings, and the weights are the potential's.
volume: 18.05 Å³/atom, spread 0.01 (18.05)
share that is metallic: 1.00
r²SCAN+rVV10 gap: 0.000 eV
net moment: 0.226 μB/atom, spread 0.001 (0.226)
density of states at the Fermi level: 0.713 per eV and atom, spread 0.020 (0.713)

Polymorph F1 at 750 K: F1-1 68%, F1-2 32%. That is 1.8 effective orderings, and the weights are the potential's.
volume: 18.05 Å³/atom, spread 0.01 (18.05)
share that is metallic: 1.00
r²SCAN+rVV10 gap: 0.000 eV
net moment: 0.226 μB/atom, spread 0.001 (0.226)
density of states at the Fermi level: 0.714 per eV and atom, spread 0.020 (0.714)

Polymorph F1 at 900 K: F1-1 65%, F1-2 35%. That is 1.8 effective orderings, and the weights are the potential's.
volume: 18.04 Å³/atom, spread 0.01 (18.04)
share that is metallic: 1.00
r²SCAN+rVV10 gap: 0.000 eV
net moment: 0.226 μB/atom, spread 0.002 (0.226)
density of states at the Fermi level: 0.716 per eV and atom, spread 0.021 (0.716)

Polymorph F1 at 1050 K: F1-1 63%, F1-2 37%. That is 1.9 effective orderings, and the weights are the potential's.
volume: 18.04 Å³/atom, spread 0.01 (18.04)
share that is metallic: 1.00
r²SCAN+rVV10 gap: 0.000 eV
net moment: 0.226 μB/atom, spread 0.002 (0.226)
density of states at the Fermi level: 0.716 per eV and atom, spread 0.021 (0.716)

Polymorph F1 at 1200 K: F1-1 61%, F1-2 39%. That is 1.9 effective orderings, and the weights are the potential's.
volume: 18.04 Å³/atom, spread 0.01 (18.04)
share that is metallic: 1.00
r²SCAN+rVV10 gap: 0.000 eV
net moment: 0.226 μB/atom, spread 0.002 (0.226)
density of states at the Fermi level: 0.717 per eV and atom, spread 0.021 (0.717)

Polymorph F1 at 1500 K: F1-1 59%, F1-2 41%. That is 1.9 effective orderings, and the weights are the potential's.
volume: 18.04 Å³/atom, spread 0.02 (18.04)
share that is metallic: 1.00
r²SCAN+rVV10 gap: 0.000 eV
net moment: 0.226 μB/atom, spread 0.002 (0.226)
density of states at the Fermi level: 0.718 per eV and atom, spread 0.021 (0.718)

Polymorph F1 at 1800 K: F1-1 57%, F1-2 43%. That is 2.0 effective orderings, and the weights are the potential's.
volume: 18.04 Å³/atom, spread 0.02 (18.04)
share that is metallic: 1.00
r²SCAN+rVV10 gap: 0.000 eV
net moment: 0.226 μB/atom, spread 0.002 (0.226)
density of states at the Fermi level: 0.719 per eV and atom, spread 0.021 (0.719)

Polymorph S11, which is taken as one ordered structure:
volume: 18.31 Å³/atom
share that is metallic: 1.00
r²SCAN+rVV10 gap: 0.000 eV
net moment: 0.279 μB/atom
density of states at the Fermi level: 0.694 per eV and atom

The average density of states at the Fermi level of polymorph F1 at 300 K, as each ordering's share times its value:
F1-1: 0.8650 × 0.700 = 0.6058
F1-2: 0.1350 × 0.744 = 0.1004
The sum is 0.7062 over shares of 1.0000, which gives 0.706 per eV and atom.

The average density of states at the Fermi level of polymorph F1 at 900 K, as each ordering's share times its value:
F1-1: 0.6500 × 0.700 = 0.4552
F1-2: 0.3500 × 0.744 = 0.2603
The sum is 0.7155 over shares of 1.0000, which gives 0.715 per eV and atom.

The mean density of states of polymorph F1 at 300 K, per eV and atom, every 0.2 eV from -8 eV, with each ordering's valence top or Fermi level at 0:
0.30 0.35 0.26 0.06 0.00 0.00 0.00 0.00 0.00 0.03 0.05 0.08 0.04 0.10 0.08 0.06 0.19 0.18 0.30 0.37 0.34 0.40 0.51 0.60 0.70 0.82 0.92 0.96 1.06 1.04 1.26 1.14 1.35 1.67 1.71 1.33 1.35 1.03 0.91 0.80 0.64 0.90 0.86 0.83 0.86 0.88 0.76 0.91 1.44 1.77

The mean density of states of polymorph F1 at 900 K, per eV and atom, every 0.2 eV from -8 eV, with each ordering's valence top or Fermi level at 0:
0.29 0.37 0.25 0.06 0.00 0.00 0.00 0.00 0.00 0.03 0.06 0.07 0.03 0.10 0.09 0.06 0.17 0.21 0.29 0.37 0.35 0.40 0.51 0.59 0.70 0.82 0.91 0.97 1.07 1.03 1.27 1.14 1.35 1.67 1.69 1.33 1.35 1.03 0.89 0.80 0.66 0.89 0.87 0.83 0.87 0.86 0.75 0.95 1.47 1.73

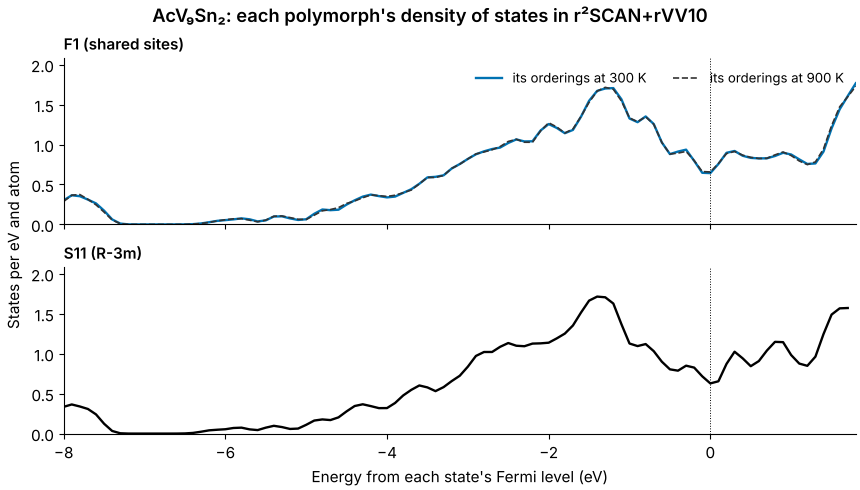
The density of states of F1 and S11. F1 is averaged over its own static orderings, as weighted at 300 and 900 K. Each state's Fermi level is put at 0, and each is smeared by 0.1 eV.
